# The electronic structure of Li2Cr2AsBr5, state by state (part 1 of 2)

The nominal charges in Li2Cr2AsBr5 are Li +1, Cr +3, As -3 and Br -1. A search with a learned interatomic potential found its low states, of which a few were chosen to stand for the rest. The states were relaxed in DFT (VASP 6.6.1, r²SCAN+rVV10, PAW, a cutoff of 600 eV, no spin-orbit coupling and no U), keeping their symmetry. They were picked by the potential's energies, as the lowest states of the close polymorphs and of some unlike ones, with samples of the orderings, so some low states are left out. The relaxations used a coarser k-mesh than the final energies and bands. Spins started parallel, so other magnetic orders weren't tried here. A structure is given by its space group, its conventional cell in Å and degrees, and one atom of each site, with its Wyckoff position and fractional coordinates. Wave vectors and meshes refer to the primitive cell that was calculated, which isn't always the one printed. An atom's neighbours are those within 1.2 times the distance of its nearest, with each distance scaled by the two atoms' covalent radii, and any within the sum of those radii.

F1-1, one ordering of polymorph F1, has 20 atoms in the cell that was calculated.
Its relaxation, from the learned potential's structure, with the volume in Å³/atom, the pressure in GPa, the largest force in eV/Å and the energy in meV/atom above the last step's:
23.636 +0.49 0.201 +0.98
24.111 +0.14 0.227 +1.22
23.877 +0.01 0.082 +0.09
23.823 +0.07 0.029 +0.01
23.847 +0.10 0.010 0.00
Relaxed:
P1; a 3.652, b 7.462, c 17.544, α 94.1, β 90.0, γ 90.0
Li 0.979 0.633 0.708
Li 0.479 0.869 0.537
Li 0.979 0.144 0.692
Li 0.479 0.357 0.548
Cr 0.480 0.921 0.864
Cr 0.481 0.233 0.139
Cr 0.979 0.581 0.378
Cr 0.981 0.772 0.114
As 0.482 0.566 0.175
As 0.981 0.440 0.075
Br 0.481 0.939 0.037
Br 0.479 0.889 0.699
Br 0.479 0.390 0.700
Br 0.980 0.683 0.866
Br 0.979 0.112 0.538
Br 0.980 0.157 0.868
Br 0.979 0.614 0.539
Br 0.981 0.064 0.213
Br 0.479 0.346 0.374
Br 0.479 0.815 0.371
Li has 6 Br at 2.57–3.08 Å; Cr has 5 or 6 As/Br at 2.52–3.02 Å; As–As contacts of 2.66 Å.
By those neighbours, the Li polyhedra share corners and edges with one another and form sheets; the Cr polyhedra share corners and edges with one another and form chains and sheets. All the bonds between cations and anions together form sheets.

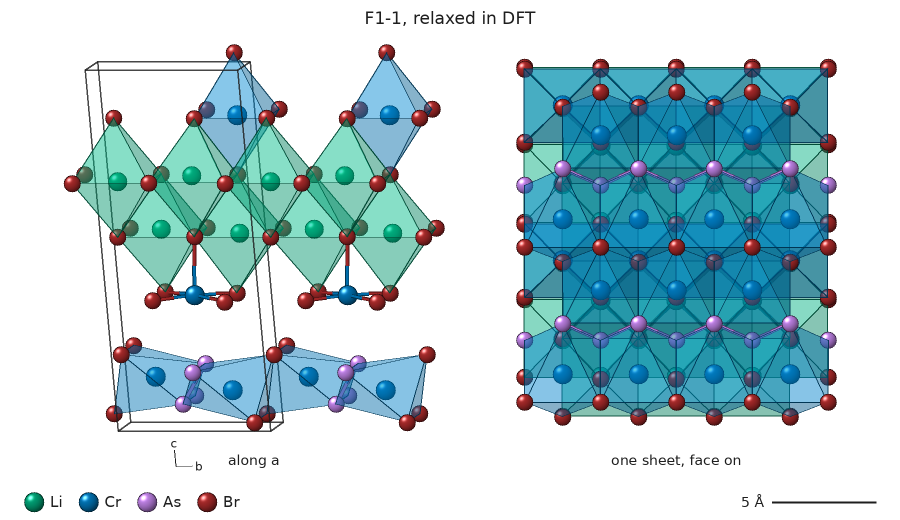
F1-1, relaxed in DFT, seen along a (left) and as one sheet, face on (right), with its conventional cell outlined. Polyhedra are drawn round Li and Cr where four to nine neighbours enclose it.

Volume 23.85 Å³/atom. Energy +19.7 meV/atom above DFT's lowest, where the learned potential had 0.0 above its own lowest of these.
On the final k-mesh, 6×3×2, the largest force is 0.008 eV/Å.
The gap is 0.45 eV, and the smallest direct one 0.53 eV.
The valence top lies at k = (0.167, 0.000, 0.000) in the calculated cell's axes in the up spin, and is, by the weights at the k-mesh's own edge, 78% Cr d and 18% Br p. Its inverse masses along x, y and z are 0.61, 0.01 and 0.20 per electron mass.
The conduction bottom lies at k = (0.333, 0.000, 0.500) in the calculated cell's axes in the down spin, and is, by the weights at the k-mesh's own edge, 64% As p, 26% Cr d and 4% As d. Its inverse masses along x, y and z are 2.22, 0.30 and 0.05 per electron mass.
The net moment's size is 16.00 μB for the 20 atoms, with Cr 3.40 to 3.41 in the atoms' spheres.
The relaxation and the bands in r²SCAN+rVV10 took 5344 s on 16 CPU cores (AMD EPYC).
The bands nearest the valence top, in eV from it, for the up spin:
Γ: -0.99 -0.84 -0.75 -0.72 -0.45 -0.44 -0.34 -0.05 1.19 1.39 1.45 1.85 1.94 3.20 3.33 4.16
X: -0.89 -0.88 -0.79 -0.63 -0.62 -0.38 -0.23 -0.09 1.02 1.34 1.36 1.39 1.86 3.27 4.21 4.58
Y: -1.18 -1.17 -0.95 -0.86 -0.61 -0.46 -0.33 -0.21 1.30 1.38 1.53 1.61 2.01 2.08 4.00 4.20
Z: -0.98 -0.85 -0.75 -0.68 -0.52 -0.45 -0.28 -0.05 1.19 1.39 1.45 1.85 1.94 3.20 3.43 3.92
R_2: -1.17 -1.14 -0.93 -0.83 -0.60 -0.51 -0.42 -0.15 1.23 1.31 1.33 1.40 2.26 2.33 4.08 4.33
T_2: -1.18 -1.17 -0.95 -0.86 -0.62 -0.45 -0.33 -0.21 1.29 1.38 1.53 1.61 2.02 2.09 4.01 4.20
U_2: -0.89 -0.88 -0.78 -0.62 -0.61 -0.38 -0.23 -0.10 1.02 1.34 1.36 1.39 1.86 3.27 4.24 4.57
V_2: -1.17 -1.14 -0.94 -0.83 -0.60 -0.50 -0.42 -0.16 1.23 1.30 1.33 1.40 2.26 2.33 4.08 4.33
0.5 of the way from Γ to X: -1.12 -0.87 -0.77 -0.63 -0.50 -0.45 -0.25 -0.03 1.10 1.36 1.42 1.59 1.90 3.24 3.70 4.36
0.5 of the way from Y to Γ: -1.10 -1.04 -0.98 -0.94 -0.59 -0.43 -0.30 -0.05 0.61 1.11 1.19 1.74 1.81 3.48 4.30 4.80
0.5 of the way from Γ to Z: -0.99 -0.85 -0.75 -0.70 -0.48 -0.45 -0.31 -0.05 1.19 1.39 1.45 1.85 1.94 3.20 3.37 4.03
0.5 of the way from R_2 to Γ: -1.12 -1.08 -1.01 -0.81 -0.61 -0.42 -0.34 -0.04 0.60 1.01 1.06 1.77 1.79 3.49 4.39 4.70
0.5 of the way from Γ to T_2: -1.10 -1.04 -0.98 -0.94 -0.59 -0.44 -0.28 -0.06 0.61 1.11 1.19 1.74 1.81 3.49 4.30 4.80
0.5 of the way from U_2 to Γ: -1.12 -0.87 -0.77 -0.64 -0.50 -0.41 -0.29 -0.02 1.10 1.36 1.42 1.59 1.89 3.24 3.71 4.29
0.5 of the way from Γ to V_2: -1.11 -1.08 -1.01 -0.81 -0.62 -0.41 -0.33 -0.05 0.60 1.01 1.06 1.77 1.79 3.49 4.40 4.70
The bands nearest the valence top, in eV from it, for the down spin:
Γ: -2.23 -2.21 -2.13 -2.12 -2.12 -1.99 -1.95 -0.99 0.54 1.67 2.23 2.26 2.35 2.77 3.12 3.14
X: -2.39 -2.33 -2.19 -2.10 -2.06 -2.04 -1.92 -0.86 0.72 1.52 2.12 2.37 2.48 2.76 3.01 3.04
Y: -3.01 -2.92 -2.63 -2.60 -2.16 -2.14 -2.06 -2.06 1.20 1.31 2.35 2.37 2.85 2.92 3.11 3.20
Z: -2.45 -2.21 -2.15 -2.11 -2.02 -1.99 -1.95 -0.98 0.53 1.67 2.23 2.26 2.35 2.76 3.12 3.14
R_2: -3.06 -3.03 -2.91 -2.90 -2.61 -2.58 -2.07 -2.06 1.08 1.14 2.69 2.69 2.89 2.96 3.08 3.11
T_2: -3.01 -2.92 -2.62 -2.60 -2.16 -2.14 -2.06 -2.06 1.20 1.31 2.35 2.37 2.86 2.92 3.11 3.19
U_2: -2.39 -2.33 -2.19 -2.10 -2.06 -2.03 -1.92 -0.87 0.72 1.52 2.12 2.37 2.48 2.76 3.01 3.06
V_2: -3.07 -3.01 -2.90 -2.90 -2.60 -2.58 -2.07 -2.06 1.08 1.14 2.69 2.70 2.89 2.96 3.08 3.11
0.5 of the way from Γ to X: -2.47 -2.18 -2.18 -2.12 -2.05 -2.05 -1.91 -0.93 0.62 1.59 2.17 2.31 2.42 2.83 2.99 3.02
0.5 of the way from Y to Γ: -2.79 -2.67 -2.59 -2.51 -2.33 -2.26 -2.13 -1.17 0.48 2.21 2.47 2.50 2.96 3.03 3.09 3.12
0.5 of the way from Γ to Z: -2.35 -2.21 -2.15 -2.11 -2.06 -1.99 -1.95 -0.98 0.53 1.67 2.23 2.26 2.35 2.76 3.12 3.14
0.5 of the way from R_2 to Γ: -2.76 -2.74 -2.68 -2.60 -2.44 -2.29 -2.23 -1.15 0.54 2.20 2.49 2.67 2.92 2.98 3.05 3.11
0.5 of the way from Γ to T_2: -2.79 -2.66 -2.57 -2.50 -2.36 -2.24 -2.13 -1.18 0.48 2.22 2.47 2.50 2.96 3.03 3.09 3.12
0.5 of the way from U_2 to Γ: -2.44 -2.19 -2.19 -2.12 -2.05 -2.05 -1.91 -0.93 0.62 1.59 2.17 2.31 2.42 2.83 3.00 3.02
0.5 of the way from Γ to V_2: -2.76 -2.71 -2.68 -2.59 -2.46 -2.28 -2.23 -1.15 0.54 2.20 2.49 2.67 2.92 2.98 3.05 3.10
The density of states per eV and atom, smeared by 0.1 eV, against the energy in eV from the valence top. An orbital's share counts only what lies in the atoms' spheres. Energies with no states are left out. Columns: total, Cr d, As p, Br p, Br d, up, down.
-6.0: 0.09 0.00 0.00 0.03 0.00 0.09 0.00
-5.8: 0.23 0.01 0.01 0.09 0.00 0.22 0.01
-5.6: 0.34 0.01 0.01 0.14 0.00 0.21 0.13
-5.4: 0.50 0.01 0.01 0.21 0.00 0.25 0.24
-5.2: 0.53 0.01 0.01 0.23 0.00 0.28 0.25
-5.0: 0.84 0.02 0.01 0.37 0.00 0.42 0.41
-4.8: 1.11 0.03 0.02 0.49 0.00 0.57 0.55
-4.6: 0.95 0.04 0.03 0.42 0.00 0.49 0.46
-4.4: 0.92 0.04 0.03 0.42 0.00 0.45 0.47
-4.2: 0.94 0.05 0.03 0.43 0.00 0.51 0.42
-4.0: 0.86 0.06 0.04 0.38 0.00 0.46 0.39
-3.8: 1.03 0.08 0.04 0.48 0.00 0.56 0.47
-3.6: 0.99 0.07 0.03 0.47 0.00 0.55 0.44
-3.4: 1.17 0.07 0.06 0.57 0.00 0.52 0.65
-3.2: 1.06 0.07 0.06 0.51 0.00 0.50 0.56
-3.0: 1.19 0.06 0.05 0.61 0.00 0.58 0.61
-2.8: 1.30 0.05 0.06 0.68 0.00 0.61 0.68
-2.6: 1.05 0.03 0.06 0.55 0.00 0.46 0.59
-2.4: 0.68 0.03 0.03 0.37 0.00 0.32 0.36
-2.2: 0.64 0.08 0.06 0.28 0.00 0.31 0.33
-2.0: 0.49 0.13 0.06 0.15 0.00 0.25 0.24
-1.8: 0.41 0.25 0.02 0.04 0.00 0.39 0.02
-1.6: 0.59 0.42 0.01 0.04 0.00 0.58 0.01
-1.4: 0.57 0.39 0.04 0.03 0.00 0.51 0.07
-1.2: 0.58 0.42 0.02 0.03 0.00 0.56 0.02
-1.0: 0.60 0.37 0.05 0.05 0.00 0.51 0.09
-0.8: 0.32 0.20 0.02 0.03 0.00 0.29 0.03
-0.6: 0.33 0.21 0.02 0.03 0.00 0.33 0.00
-0.4: 0.35 0.23 0.02 0.03 0.00 0.35 0.00
-0.2: 0.23 0.15 0.01 0.02 0.00 0.23 0.00
0.0: 0.14 0.09 0.00 0.02 0.00 0.14 0.00
0.2: 0.01 0.01 0.00 0.00 0.00 0.01 0.00
0.4: 0.07 0.02 0.02 0.00 0.00 0.02 0.05
0.6: 0.13 0.05 0.02 0.01 0.00 0.06 0.06
0.8: 0.13 0.06 0.02 0.01 0.00 0.07 0.05
1.0: 0.25 0.13 0.02 0.03 0.00 0.19 0.06
1.2: 0.27 0.15 0.03 0.03 0.00 0.21 0.05
1.4: 0.24 0.13 0.02 0.04 0.00 0.22 0.02
1.6: 0.22 0.09 0.05 0.02 0.00 0.17 0.05
1.8: 0.20 0.07 0.05 0.01 0.00 0.13 0.06
2.0: 0.12 0.04 0.03 0.00 0.00 0.07 0.05
2.2: 0.22 0.07 0.05 0.01 0.00 0.11 0.10
2.4: 0.23 0.12 0.01 0.00 0.00 0.02 0.20
2.6: 0.23 0.13 0.00 0.00 0.00 0.00 0.23
2.8: 0.31 0.20 0.00 0.01 0.01 0.00 0.31
3.0: 0.59 0.36 0.03 0.02 0.01 0.04 0.54
3.2: 0.88 0.52 0.07 0.03 0.01 0.14 0.75
3.4: 0.90 0.61 0.02 0.03 0.01 0.04 0.86
3.6: 0.67 0.48 0.01 0.02 0.01 0.00 0.66
3.8: 0.49 0.34 0.01 0.01 0.00 0.02 0.47
4.0: 0.39 0.20 0.02 0.02 0.01 0.10 0.30
4.2: 0.36 0.16 0.02 0.02 0.01 0.10 0.26
4.4: 0.34 0.14 0.02 0.02 0.01 0.11 0.23
4.6: 0.26 0.07 0.03 0.01 0.01 0.13 0.13
4.8: 0.21 0.01 0.01 0.01 0.01 0.17 0.03
5.0: 0.36 0.01 0.01 0.02 0.02 0.28 0.07
5.2: 0.37 0.02 0.01 0.03 0.02 0.22 0.15
5.4: 0.47 0.02 0.01 0.03 0.03 0.28 0.19
5.6: 0.54 0.02 0.01 0.03 0.04 0.30 0.24
5.8: 0.58 0.02 0.01 0.03 0.04 0.25 0.33
6.0: 0.74 0.03 0.01 0.04 0.06 0.30 0.44

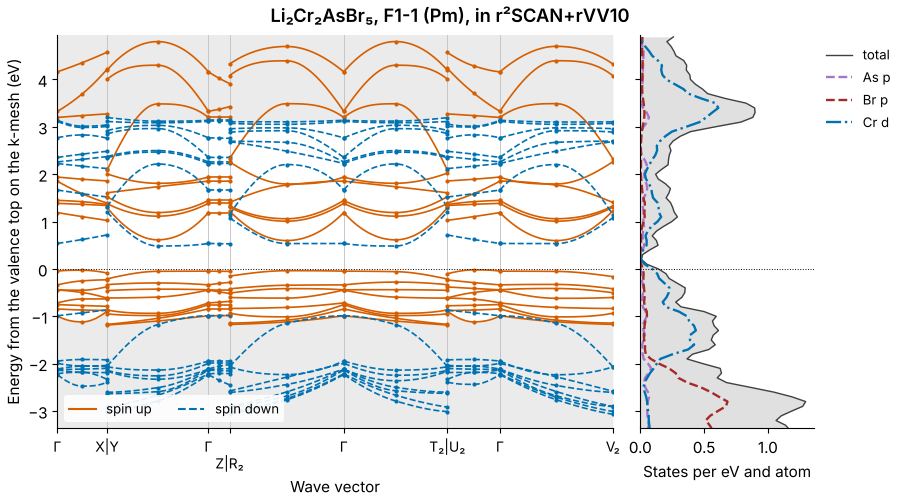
Bands and density of states of F1-1, in its cell of 20 atoms. The gap is 0.45 eV and indirect. The valence top lies at k = (0.17, 0.00, 0.00) in the calculated cell's axes with most weight on Cr d, and the conduction bottom at k = (0.33, 0.00, 0.50) in the calculated cell's axes with most on As p. Dots are calculated levels and lines join them in order of energy; only 16 bands round the valence top were kept for each spin, and any others lie in the grey areas.

F1-14, an ordering of polymorph F1, has 60 atoms in the cell that was calculated.
Relaxed:
P1; a 8.341, b 10.482, c 17.488, α 86.8, β 86.3, γ 70.3
Li 0.764 0.872 0.291
Li 0.086 0.781 0.467
Li 0.428 0.713 0.304
Li 0.743 0.611 0.468
Li 0.094 0.542 0.291
Li 0.417 0.448 0.472
Li 0.079 0.276 0.466
Li 0.433 0.202 0.292
Li 0.753 0.112 0.475
Li 0.109 0.034 0.304
Li 0.413 0.943 0.459
Li 0.302 0.891 0.854
Cr 0.118 0.800 0.130
Cr 0.662 0.580 0.857
Cr 0.729 0.850 0.626
Cr 0.852 0.927 0.884
Cr 0.452 0.467 0.127
Cr 0.768 0.373 0.301
Cr 0.005 0.239 0.857
Cr 0.064 0.517 0.625
Cr 0.190 0.589 0.885
Cr 0.786 0.133 0.128
Cr 0.396 0.183 0.626
Cr 0.530 0.250 0.883
As 0.888 0.688 0.824
As 0.647 0.805 0.925
As 0.223 0.355 0.824
As 0.969 0.477 0.922
As 0.535 0.011 0.833
As 0.299 0.155 0.925
Br 0.130 0.807 0.965
Br 0.095 0.788 0.302
Br 0.763 0.618 0.299
Br 0.792 0.888 0.136
Br 0.416 0.695 0.460
Br 0.441 0.711 0.135
Br 0.750 0.863 0.459
Br 0.384 0.674 0.784
Br 0.741 0.606 0.625
Br 0.053 0.762 0.627
Br 0.469 0.477 0.964
Br 0.439 0.453 0.303
Br 0.094 0.292 0.299
Br 0.127 0.553 0.135
Br 0.749 0.362 0.465
Br 0.776 0.379 0.131
Br 0.083 0.528 0.459
Br 0.720 0.352 0.787
Br 0.074 0.273 0.625
Br 0.387 0.428 0.628
Br 0.804 0.144 0.965
Br 0.769 0.128 0.303
Br 0.437 0.957 0.300
Br 0.461 0.221 0.135
Br 0.083 0.029 0.460
Br 0.108 0.044 0.135
Br 0.417 0.196 0.459
Br 0.037 0.021 0.785
Br 0.407 0.939 0.625
Br 0.718 0.095 0.630
Li has 4 or 6 As/Br at 2.51–3.00 Å (uncounted ones from 3.04); Cr has 5 or 6 As/Br at 2.51–3.01 Å (uncounted ones from 3.05); As–As contacts of 2.57–2.65 Å.
By those neighbours, the Li polyhedra share corners and edges with one another and form isolated groups and sheets; the Cr polyhedra share corners and edges with one another and form chains and sheets. All the bonds between cations and anions together form sheets.
Volume 23.92 Å³/atom. Energy +32.4 meV/atom above DFT's lowest, where the learned potential had +6.3 above its own lowest of these.
On the final k-mesh, 4×4×2, the largest force is 0.029 eV/Å.
It is a metal, with 0.099 states per eV and atom at the Fermi level (0.099 up and 0.000 down), whose weight in the atoms' spheres is 78% Cr d, 14% Br p and 5% As p.
The net moment's size is 48.00 μB for the 60 atoms, with Cr 3.38 to 3.51 and As -0.08 to -0.01 in the atoms' spheres.
The relaxation and the bands in r²SCAN+rVV10 took 25271 s on 60 CPU cores (Intel(R) Xeon(R) Processor).

F1-33, an ordering of polymorph F1, has 60 atoms in the cell that was calculated.
Relaxed:
P1; a 8.269, b 10.413, c 17.756, α 87.2, β 86.5, γ 70.6
Li 0.764 0.872 0.274
Li 0.118 0.799 0.126
Li 0.441 0.712 0.274
Li 0.750 0.609 0.449
Li 0.097 0.539 0.274
Li 0.430 0.446 0.455
Li 0.771 0.376 0.290
Li 0.080 0.277 0.449
Li 0.432 0.205 0.285
Li 0.747 0.124 0.453
Li 0.110 0.044 0.273
Li 0.406 0.951 0.452
Cr 0.086 0.783 0.458
Cr 0.662 0.571 0.865
Cr 0.727 0.853 0.632
Cr 0.854 0.917 0.890
Cr 0.449 0.467 0.134
Cr 0.995 0.238 0.865
Cr 0.060 0.519 0.632
Cr 0.187 0.584 0.890
Cr 0.787 0.131 0.133
Cr 0.328 0.904 0.866
Cr 0.394 0.187 0.628
Cr 0.521 0.251 0.888
As 0.883 0.683 0.829
As 0.632 0.806 0.929
As 0.216 0.350 0.828
As 0.966 0.473 0.928
As 0.551 0.014 0.828
As 0.300 0.140 0.928
Br 0.133 0.807 0.966
Br 0.100 0.790 0.300
Br 0.766 0.625 0.304
Br 0.783 0.892 0.131
Br 0.406 0.700 0.472
Br 0.453 0.707 0.130
Br 0.758 0.861 0.467
Br 0.382 0.681 0.791
Br 0.737 0.608 0.630
Br 0.050 0.764 0.639
Br 0.467 0.472 0.965
Br 0.431 0.458 0.305
Br 0.100 0.289 0.305
Br 0.128 0.545 0.131
Br 0.753 0.365 0.468
Br 0.775 0.378 0.136
Br 0.086 0.538 0.467
Br 0.716 0.349 0.790
Br 0.070 0.275 0.628
Br 0.384 0.431 0.634
Br 0.798 0.141 0.965
Br 0.768 0.121 0.305
Br 0.432 0.956 0.306
Br 0.460 0.220 0.136
Br 0.076 0.023 0.474
Br 0.109 0.053 0.130
Br 0.413 0.197 0.466
Br 0.049 0.015 0.791
Br 0.404 0.941 0.629
Br 0.717 0.098 0.635
Li has 5 or 6 Br at 2.52–3.08 Å (uncounted ones from 3.15); Cr has 5 or 6 As/Br at 2.50–2.99 Å (uncounted ones from 3.04); As–As contacts of 2.66–2.68 Å.
By those neighbours, the Li polyhedra share corners and edges with one another and form sheets; the Cr polyhedra share corners and edges with one another and form chains and sheets. All the bonds between cations and anions together form sheets.
Volume 23.97 Å³/atom. Energy +26.1 meV/atom above DFT's lowest, where the learned potential had +6.8 above its own lowest of these.
On the final k-mesh, 3×3×2, the largest force is 0.042 eV/Å.
The gap is 0.41 eV, and the smallest direct one 0.58 eV.
The valence top lies at k = (0.000, 0.333, 0.500) in the calculated cell's axes in the up spin, and is, by the weights at the k-mesh's own edge, 78% Cr d, 17% Br p and 3% As p. Its inverse masses along x, y and z are 0.19, 0.17 and 0.01 per electron mass.
The conduction bottom lies at k = (0.333, 0.333, 0.500) in the calculated cell's axes in the down spin, and is, by the weights at the k-mesh's own edge, 64% As p, 26% Cr d and 4% As d. Its inverse masses along x, y and z are 0.30, 0.88 and 0.04 per electron mass.
The net moment's size is 48.00 μB for the 60 atoms, with Cr 3.39 to 3.42 in the atoms' spheres.
The relaxation and the bands in r²SCAN+rVV10 took 17436 s on 60 CPU cores (Intel(R) Xeon(R) Processor), not counting earlier runs of it.

F1-88, an ordering of polymorph F1, has 60 atoms in the cell that was calculated.
Relaxed:
P1; a 8.311, b 10.462, c 17.620, α 86.8, β 86.3, γ 70.4
Li 0.766 0.870 0.288
Li 0.089 0.775 0.483
Li 0.430 0.714 0.291
Li 0.750 0.605 0.483
Li 0.634 0.562 0.853
Li 0.728 0.849 0.635
Li 0.093 0.542 0.289
Li 0.414 0.448 0.479
Li 0.073 0.281 0.472
Li 0.436 0.202 0.285
Li 0.749 0.113 0.486
Li 0.110 0.036 0.288
Cr 0.118 0.799 0.130
Cr 0.864 0.918 0.884
Cr 0.451 0.467 0.124
Cr 0.768 0.373 0.299
Cr 0.995 0.247 0.857
Cr 0.060 0.520 0.628
Cr 0.186 0.595 0.884
Cr 0.785 0.133 0.125
Cr 0.414 0.944 0.467
Cr 0.337 0.906 0.857
Cr 0.398 0.183 0.631
Cr 0.523 0.256 0.885
As 0.868 0.679 0.833
As 0.632 0.821 0.925
As 0.222 0.355 0.824
As 0.981 0.472 0.924
As 0.556 0.023 0.825
As 0.302 0.145 0.922
Br 0.137 0.811 0.966
Br 0.096 0.789 0.300
Br 0.764 0.617 0.296
Br 0.792 0.887 0.134
Br 0.420 0.700 0.456
Br 0.442 0.711 0.133
Br 0.743 0.865 0.456
Br 0.369 0.690 0.786
Br 0.741 0.599 0.627
Br 0.060 0.759 0.627
Br 0.463 0.475 0.964
Br 0.439 0.453 0.301
Br 0.095 0.291 0.298
Br 0.125 0.553 0.135
Br 0.745 0.361 0.462
Br 0.776 0.378 0.129
Br 0.086 0.530 0.455
Br 0.716 0.342 0.786
Br 0.075 0.273 0.625
Br 0.386 0.430 0.628
Br 0.802 0.143 0.964
Br 0.771 0.127 0.300
Br 0.437 0.957 0.294
Br 0.459 0.220 0.133
Br 0.090 0.026 0.456
Br 0.109 0.045 0.132
Br 0.414 0.191 0.455
Br 0.052 0.020 0.789
Br 0.396 0.945 0.625
Br 0.717 0.102 0.629
Li has 4 to 6 As/Br at 2.50–3.06 Å (uncounted ones from 3.04); Cr has 4 to 6 As/Br at 2.50–3.04 Å (uncounted ones from 3.04); As–As contacts of 2.56–2.65 Å.
By those neighbours, the Li polyhedra share corners and edges with one another and form isolated groups and sheets; the Cr polyhedra share corners and edges with one another and form isolated groups and sheets. All the bonds between cations and anions together form sheets.
Volume 23.99 Å³/atom. Energy +40.2 meV/atom above DFT's lowest, where the learned potential had +13.8 above its own lowest of these.
On the final k-mesh, 3×3×2, the largest force is 0.032 eV/Å.
It is a metal, with 0.126 states per eV and atom at the Fermi level (0.126 up and 0.000 down), whose weight in the atoms' spheres is 78% Cr d, 15% Br p and 4% As p.
The net moment's size is 48.00 μB for the 60 atoms, with Cr 3.37 to 3.50 and As -0.08 to -0.01 in the atoms' spheres.
The relaxation and the bands in r²SCAN+rVV10 took 4390 s on 60 CPU cores (AMD EPYC), not counting earlier runs of it.

F1-SQS, a special quasirandom structure of polymorph F1, has 60 atoms in the cell that was calculated.
Relaxed:
P1; a 8.531, b 10.800, c 17.515, α 80.6, β 87.5, γ 70.4
Li 0.112 0.859 0.126
Li 0.791 0.560 0.477
Li 0.827 0.969 0.918
Li 0.808 0.343 0.291
Li 0.123 0.230 0.490
Li 0.826 0.258 0.842
Li 0.151 0.657 0.909
Li 0.462 0.190 0.291
Li 0.811 0.155 0.114
Li 0.137 0.299 0.148
Li 0.463 0.110 0.640
Li 0.468 0.318 0.915
Cr 0.782 0.867 0.296
Cr 0.127 0.722 0.500
Cr 0.450 0.703 0.292
Cr 0.587 0.625 0.857
Cr 0.783 0.766 0.643
Cr 0.122 0.526 0.296
Cr 0.469 0.398 0.466
Cr 0.456 0.486 0.134
Cr 0.139 0.422 0.668
Cr 0.798 0.071 0.471
Cr 0.453 0.905 0.465
Cr 0.244 0.964 0.861
As 0.773 0.746 0.796
As 0.589 0.866 0.896
As 0.041 0.367 0.807
As 0.912 0.544 0.889
As 0.446 0.066 0.799
As 0.259 0.188 0.892
Br 0.110 0.851 0.981
Br 0.132 0.763 0.297
Br 0.771 0.627 0.297
Br 0.788 0.912 0.153
Br 0.454 0.650 0.450
Br 0.447 0.721 0.146
Br 0.795 0.812 0.448
Br 0.301 0.758 0.797
Br 0.797 0.538 0.620
Br 0.105 0.672 0.649
Br 0.436 0.526 0.978
Br 0.475 0.426 0.314
Br 0.125 0.289 0.304
Br 0.136 0.558 0.148
Br 0.810 0.324 0.458
Br 0.773 0.401 0.144
Br 0.116 0.499 0.448
Br 0.567 0.437 0.793
Br 0.140 0.205 0.634
Br 0.443 0.373 0.611
Br 0.741 0.178 0.974
Br 0.796 0.096 0.317
Br 0.437 0.954 0.314
Br 0.458 0.249 0.145
Br 0.125 0.976 0.473
Br 0.122 0.083 0.133
Br 0.459 0.158 0.465
Br 0.961 0.044 0.796
Br 0.475 0.858 0.612
Br 0.792 0.006 0.618
Li has 4 to 6 As/Br at 2.44–3.03 Å (uncounted ones from 3.00); Cr has 5 or 6 As/Br at 2.46–2.90 Å; As–As contacts of 2.46–2.52 Å.
By those neighbours, the Li polyhedra share corners and edges with one another and form sheets; the Cr polyhedra share corners and edges with one another and form a three-dimensional network. All the bonds between cations and anions together form a three-dimensional network.
Volume 24.99 Å³/atom. Energy +111.2 meV/atom above DFT's lowest, where the learned potential had +91.9 above its own lowest of these.
On the final k-mesh, 3×3×2, the largest force is 0.039 eV/Å.
The gap is 0.09 eV, and the smallest direct one 0.14 eV.
The valence top lies at k = (0.333, 0.000, 0.000) in the calculated cell's axes in the down spin, and is, by the weights at the k-mesh's own edge, 73% As p, 18% Cr d and 4% Br p. Its inverse masses along x, y and z are 0.10, 0.48 and 0.02 per electron mass.
The conduction bottom lies at k = (0.000, 0.333, 0.000) in the calculated cell's axes in the up spin, and is, by the weights at the k-mesh's own edge, 80% Cr d and 16% Br p. Its inverse masses along x, y and z are 0.41, 0.14 and 0.09 per electron mass.
The net moment's size is 48.01 μB for the 60 atoms, with Cr 3.01 to 3.81 and As -0.18 to -0.04 in the atoms' spheres.
The relaxation and the bands in r²SCAN+rVV10 took 7651 s on 60 CPU cores (AMD EPYC), not counting earlier runs of it.

F2-1, one ordering of polymorph F2, has 20 atoms in the cell that was calculated.
Its relaxation, from the learned potential's structure, with the volume in Å³/atom, the pressure in GPa, the largest force in eV/Å and the energy in meV/atom above the last step's:
23.665 +0.49 0.226 +1.43
24.141 +0.04 0.257 +1.85
23.970 -0.03 0.157 +0.42
23.819 +0.01 0.047 +0.03
23.776 +0.09 0.010 0.00
Relaxed:
Cm; a 20.961, b 3.661, c 15.384, α 90.0, β 126.3, γ 90.0
Li 2a 0.093 0.500 0.684
Li 2a 0.100 0.500 0.437
Li 2a 0.594 0.000 0.184
Li 2a 0.087 0.500 0.930
Cr 2a 0.937 0.000 0.187
Cr 2a 0.749 0.500 0.180
Cr 2a 0.260 0.000 0.711
Cr 2a 0.926 0.000 0.656
As 2a 0.291 0.500 0.614
As 2a 0.894 0.500 0.752
Br 2a 0.252 0.500 0.821
Br 2a 0.104 0.000 0.563
Br 2a 0.934 0.500 0.545
Br 2a 0.107 0.000 0.321
Br 2a 0.928 0.500 0.067
Br 2a 0.935 0.500 0.302
Br 2a 0.081 0.000 0.803
Br 2a 0.751 0.000 0.064
Br 2a 0.580 0.500 0.046
Br 2a 0.758 0.000 0.299
Li has 5 or 6 Br at 2.62–2.80 Å; Cr has 5 or 6 As/Br at 2.49–2.86 Å; As–As contacts of 2.66 Å.
By those neighbours, the Li polyhedra share corners and edges with one another and form sheets; the Cr polyhedra share edges with one another and form chains. All the bonds between cations and anions together form a three-dimensional network.

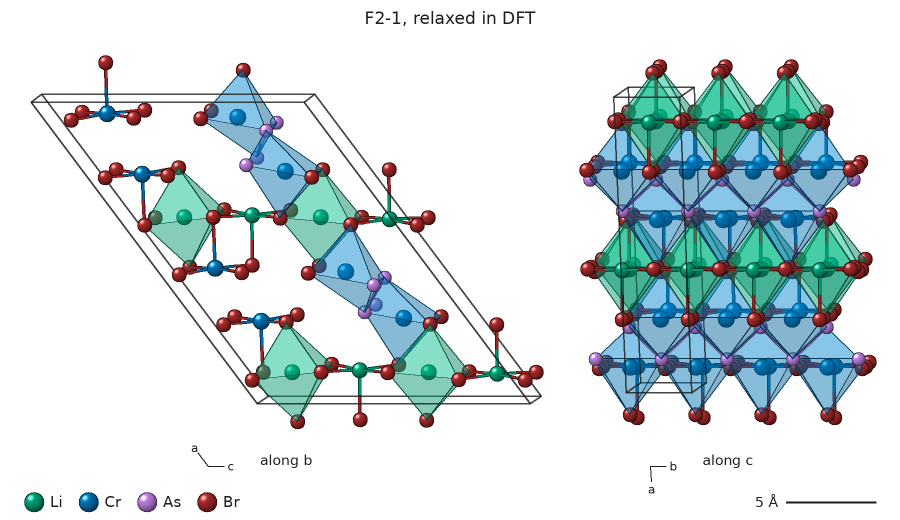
F2-1, relaxed in DFT, seen along b (left) and along c (right), with its conventional cell outlined. Polyhedra are drawn round Li and Cr where four to nine neighbours enclose it.

Volume 23.78 Å³/atom. Energy +19.5 meV/atom above DFT's lowest, where the learned potential had +0.2 above its own lowest of these.
On the final k-mesh, 7×3×2, the largest force is 0.013 eV/Å.
The gap is 0.51 eV, and the smallest direct one 0.56 eV.
The valence top lies at M_2 in the up spin, and is, by the weights at the k-mesh's own edge, 77% Cr d, 14% Br p and 6% As p. Its inverse masses along x, y and z are 0.90, -0.09 and 0.20 per electron mass.
The conduction bottom lies at 0.5 of the way from C_2 to Y_2 in the up spin, and is, by the weights at the k-mesh's own edge, 60% As p, 28% Cr d, 4% As d and 4% Br p. Its inverse masses along x, y and z are -0.01, 1.23 and 0.23 per electron mass.
The net moment's size is 16.00 μB for the 20 atoms, with Cr 3.34 to 3.43 in the atoms' spheres.
The relaxation and the bands in r²SCAN+rVV10 took 5471 s on 16 CPU cores (AMD EPYC).
The bands nearest the valence top, in eV from it, for the up spin:
Γ: -1.23 -0.94 -0.78 -0.72 -0.55 -0.37 -0.25 -0.13 0.86 0.89 1.42 1.78 2.01 3.13 3.26 3.96
C: -1.24 -1.24 -1.06 -1.03 -0.70 -0.61 -0.30 -0.29 0.89 0.89 1.63 1.72 2.01 2.12 3.81 4.00
C_2: -1.24 -1.24 -1.06 -1.03 -0.70 -0.61 -0.30 -0.29 0.89 0.89 1.63 1.72 2.01 2.12 3.81 4.00
Y_2: -1.18 -0.99 -0.90 -0.71 -0.67 -0.29 -0.28 -0.02 0.86 0.89 1.40 1.75 1.81 3.27 3.96 4.07
M_2: -1.21 -0.99 -0.90 -0.72 -0.68 -0.34 -0.27 0.01 0.85 0.89 1.41 1.78 1.84 3.27 3.75 4.09
D: -1.27 -1.25 -1.05 -1.04 -0.69 -0.62 -0.31 -0.27 0.91 0.92 1.65 1.65 2.06 2.08 3.90 3.98
D_2: -1.27 -1.25 -1.05 -1.04 -0.69 -0.62 -0.31 -0.27 0.91 0.92 1.65 1.65 2.06 2.08 3.90 3.98
A: -1.23 -0.94 -0.77 -0.74 -0.54 -0.35 -0.24 -0.15 0.85 0.89 1.42 1.74 2.01 3.26 3.52 3.92
L_2: -1.30 -1.25 -1.05 -1.03 -0.70 -0.61 -0.31 -0.27 0.91 0.92 1.64 1.65 2.02 2.11 3.89 4.01
V_2: -1.31 -1.24 -1.05 -1.04 -0.70 -0.61 -0.31 -0.27 0.89 0.90 1.67 1.68 2.02 2.13 3.77 3.95
0.5 of the way from Γ to C: -1.17 -1.06 -0.82 -0.78 -0.69 -0.63 -0.29 -0.05 0.54 0.54 0.93 1.88 1.95 3.03 4.56 4.76
0.5 of the way from C_2 to Y_2: -1.09 -1.01 -0.96 -0.73 -0.65 -0.59 -0.31 -0.08 0.52 0.54 0.89 1.90 2.10 3.01 4.47 4.53
0.5 of the way from Y_2 to Γ: -1.23 -0.92 -0.89 -0.73 -0.61 -0.34 -0.26 -0.07 0.86 0.89 1.41 1.75 1.94 3.27 3.43 4.18
0.5 of the way from Γ to M_2: -1.23 -0.92 -0.89 -0.73 -0.60 -0.36 -0.26 -0.06 0.85 0.89 1.41 1.77 1.94 3.27 3.35 4.20
0.5 of the way from M_2 to D: -1.09 -1.01 -0.97 -0.75 -0.66 -0.59 -0.33 -0.09 0.55 0.57 0.88 1.85 2.11 3.02 4.54 4.61
0.5 of the way from D_2 to A: -1.17 -1.05 -0.82 -0.76 -0.70 -0.62 -0.28 -0.03 0.54 0.55 0.85 1.90 1.94 3.01 4.60 4.78
0.5 of the way from A to Γ: -1.23 -0.94 -0.78 -0.73 -0.54 -0.36 -0.24 -0.14 0.85 0.89 1.42 1.76 2.01 3.26 3.28 3.98
0.5 of the way from L_2 to Γ: -1.17 -1.04 -0.84 -0.73 -0.70 -0.62 -0.29 -0.05 0.53 0.55 0.88 1.91 1.98 3.04 4.54 4.76
0.5 of the way from Γ to V_2: -1.16 -1.04 -0.84 -0.74 -0.70 -0.62 -0.29 -0.05 0.52 0.54 0.90 1.91 1.98 3.03 4.50 4.75
The bands nearest the valence top, in eV from it, for the down spin:
Γ: -2.69 -2.63 -2.54 -2.50 -2.33 -2.24 -2.08 -0.85 0.61 1.70 1.85 1.96 2.35 2.80 2.81 2.93
C: -3.43 -3.40 -3.29 -3.21 -2.98 -2.86 -2.04 -1.94 0.98 1.24 2.37 2.41 2.68 2.73 2.78 2.89
C_2: -3.43 -3.40 -3.29 -3.21 -2.98 -2.86 -2.04 -1.94 0.98 1.24 2.37 2.41 2.68 2.73 2.78 2.89
Y_2: -2.73 -2.71 -2.60 -2.55 -2.49 -2.15 -2.06 -0.86 0.66 1.69 1.85 1.97 2.40 2.82 2.83 2.94
M_2: -2.70 -2.68 -2.63 -2.57 -2.49 -2.14 -2.06 -0.88 0.66 1.69 1.86 1.98 2.41 2.82 2.83 2.94
D: -3.42 -3.31 -3.29 -3.19 -3.11 -2.98 -2.02 -1.99 1.07 1.14 2.35 2.43 2.64 2.76 2.77 2.89
D_2: -3.42 -3.31 -3.29 -3.19 -3.11 -2.98 -2.02 -1.99 1.07 1.14 2.35 2.43 2.64 2.76 2.77 2.89
A: -2.72 -2.66 -2.55 -2.49 -2.33 -2.17 -2.08 -0.86 0.59 1.70 1.86 1.97 2.37 2.81 2.81 2.86
L_2: -3.44 -3.33 -3.26 -3.20 -3.10 -2.98 -2.02 -1.98 1.09 1.12 2.34 2.44 2.67 2.73 2.79 2.88
V_2: -3.42 -3.37 -3.31 -3.23 -2.98 -2.86 -2.02 -1.98 1.09 1.12 2.32 2.49 2.65 2.73 2.75 2.92
0.5 of the way from Γ to C: -3.31 -3.20 -3.01 -2.85 -2.73 -2.51 -2.36 -1.17 0.55 2.13 2.58 2.59 2.68 2.69 2.71 2.76
0.5 of the way from C_2 to Y_2: -3.21 -3.05 -3.04 -2.88 -2.78 -2.42 -2.40 -1.10 0.66 2.08 2.51 2.54 2.64 2.65 2.71 2.75
0.5 of the way from Y_2 to Γ: -2.72 -2.67 -2.55 -2.50 -2.50 -2.13 -2.07 -0.85 0.63 1.70 1.85 1.97 2.38 2.81 2.82 2.90
0.5 of the way from Γ to M_2: -2.70 -2.65 -2.56 -2.54 -2.50 -2.15 -2.07 -0.86 0.64 1.70 1.85 1.97 2.38 2.81 2.82 2.93
0.5 of the way from M_2 to D: -3.23 -3.16 -3.09 -2.83 -2.76 -2.44 -2.42 -1.14 0.63 2.10 2.50 2.56 2.67 2.67 2.72 2.76
0.5 of the way from D_2 to A: -3.14 -3.09 -3.06 -2.93 -2.76 -2.46 -2.37 -1.14 0.58 2.11 2.55 2.59 2.65 2.67 2.78 2.78
0.5 of the way from A to Γ: -2.73 -2.64 -2.55 -2.49 -2.33 -2.20 -2.08 -0.86 0.60 1.70 1.86 1.97 2.36 2.80 2.81 2.88
0.5 of the way from L_2 to Γ: -3.29 -3.18 -3.01 -2.86 -2.72 -2.46 -2.37 -1.14 0.59 2.11 2.54 2.58 2.65 2.68 2.73 2.77
0.5 of the way from Γ to V_2: -3.27 -3.19 -3.00 -2.84 -2.73 -2.46 -2.37 -1.13 0.58 2.11 2.55 2.57 2.66 2.69 2.71 2.77
The density of states per eV and atom, smeared by 0.1 eV, against the energy in eV from the valence top. An orbital's share counts only what lies in the atoms' spheres. Energies with no states are left out. Columns: total, Cr d, As p, Br p, up, down.
-6.4: 0.07 0.00 0.00 0.03 0.07 0.00
-6.2: 0.13 0.01 0.00 0.05 0.12 0.01
-6.0: 0.23 0.01 0.00 0.10 0.13 0.10
-5.8: 0.31 0.01 0.00 0.13 0.18 0.13
-5.6: 0.59 0.01 0.01 0.25 0.38 0.21
-5.4: 1.05 0.02 0.02 0.46 0.58 0.47
-5.2: 0.95 0.02 0.02 0.42 0.41 0.54
-5.0: 0.72 0.02 0.02 0.32 0.35 0.38
-4.8: 0.87 0.03 0.02 0.39 0.49 0.39
-4.6: 0.89 0.04 0.03 0.40 0.47 0.42
-4.4: 0.87 0.05 0.02 0.41 0.47 0.41
-4.2: 1.04 0.06 0.04 0.49 0.59 0.45
-4.0: 1.19 0.08 0.04 0.58 0.63 0.56
-3.8: 1.27 0.08 0.03 0.64 0.67 0.61
-3.6: 1.36 0.08 0.04 0.69 0.69 0.67
-3.4: 1.28 0.06 0.03 0.69 0.59 0.69
-3.2: 1.17 0.05 0.04 0.63 0.50 0.67
-3.0: 0.92 0.04 0.05 0.49 0.39 0.53
-2.8: 0.77 0.06 0.06 0.37 0.41 0.36
-2.6: 0.48 0.05 0.07 0.19 0.23 0.26
-2.4: 0.27 0.06 0.05 0.07 0.10 0.18
-2.2: 0.41 0.17 0.08 0.05 0.23 0.17
-2.0: 0.37 0.23 0.03 0.03 0.32 0.05
-1.8: 0.43 0.27 0.03 0.02 0.38 0.05
-1.6: 0.62 0.42 0.03 0.04 0.60 0.02
-1.4: 0.52 0.36 0.01 0.04 0.51 0.02
-1.2: 0.43 0.27 0.03 0.03 0.38 0.05
-1.0: 0.45 0.28 0.04 0.03 0.39 0.06
-0.8: 0.40 0.24 0.03 0.04 0.35 0.05
-0.6: 0.35 0.23 0.01 0.05 0.35 0.00
-0.4: 0.22 0.14 0.02 0.02 0.22 0.00
-0.2: 0.24 0.15 0.02 0.02 0.24 0.00
0.0: 0.12 0.08 0.01 0.01 0.12 0.00
0.2: 0.01 0.00 0.00 0.00 0.01 0.00
0.4: 0.06 0.03 0.01 0.01 0.03 0.02
0.6: 0.32 0.17 0.03 0.04 0.23 0.08
0.8: 0.30 0.16 0.03 0.04 0.24 0.07
1.0: 0.18 0.10 0.02 0.02 0.13 0.05
1.2: 0.04 0.01 0.01 0.00 0.01 0.03
1.4: 0.13 0.06 0.03 0.01 0.07 0.06
1.6: 0.16 0.05 0.04 0.01 0.06 0.10
1.8: 0.26 0.09 0.05 0.01 0.21 0.05
2.0: 0.24 0.10 0.04 0.01 0.16 0.08
2.2: 0.18 0.09 0.02 0.01 0.04 0.15
2.4: 0.32 0.15 0.03 0.01 0.10 0.22
2.6: 0.54 0.32 0.03 0.02 0.07 0.47
2.8: 0.76 0.47 0.02 0.03 0.05 0.71
3.0: 0.80 0.52 0.03 0.03 0.06 0.74
3.2: 0.68 0.45 0.02 0.02 0.03 0.65
3.4: 0.50 0.33 0.01 0.02 0.02 0.48
3.6: 0.45 0.30 0.00 0.01 0.01 0.43
3.8: 0.40 0.24 0.01 0.01 0.05 0.34
4.0: 0.37 0.15 0.02 0.02 0.13 0.24
4.2: 0.38 0.17 0.02 0.02 0.09 0.29
4.4: 0.36 0.11 0.01 0.02 0.16 0.20
4.6: 0.40 0.04 0.01 0.03 0.29 0.11
4.8: 0.37 0.02 0.01 0.03 0.24 0.13
5.0: 0.46 0.02 0.01 0.03 0.28 0.18
5.2: 0.50 0.02 0.01 0.03 0.27 0.23
5.4: 0.61 0.02 0.01 0.03 0.30 0.31
5.6: 0.64 0.03 0.01 0.04 0.28 0.36
5.8: 0.56 0.02 0.01 0.03 0.27 0.29
6.0: 0.60 0.02 0.01 0.04 0.29 0.31

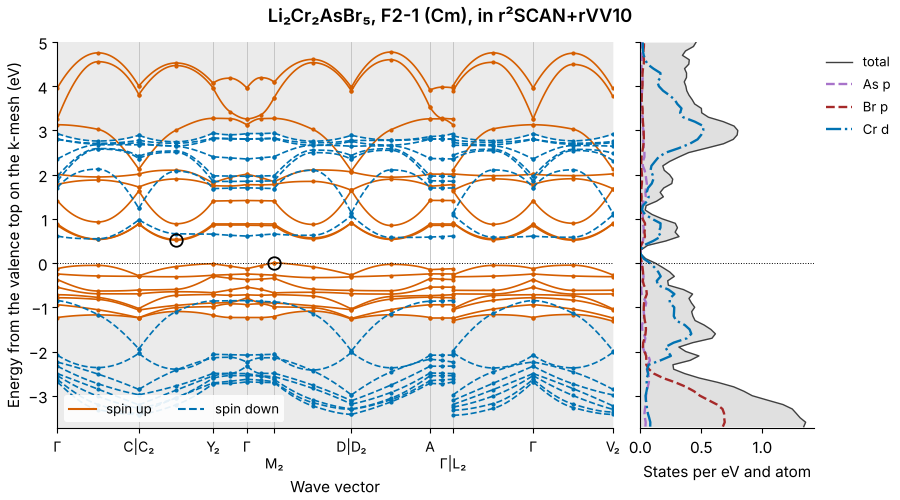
Bands and density of states of F2-1, in its cell of 20 atoms. The gap is 0.51 eV and indirect. The valence top lies at M₂ with most weight on Cr d, and the conduction bottom between C₂ and Y₂ with most on As p. Dots are calculated levels and lines join them in order of energy; only 16 bands round the valence top were kept for each spin, and any others lie in the grey areas. Rings mark the band edges.

F2-19, an ordering of polymorph F2, has 60 atoms in the cell that was calculated.
Relaxed:
P1; a 11.053, b 11.779, c 13.576, α 83.4, β 66.3, γ 62.5
Li 0.021 0.842 0.678
Li 0.588 0.597 0.423
Li 0.833 0.347 0.191
Li 0.422 0.095 0.943
Li 0.510 0.035 0.173
Li 0.334 0.849 0.689
Li 0.935 0.594 0.424
Li 0.766 0.095 0.947
Li 0.192 0.660 0.184
Li 0.270 0.599 0.426
Li 0.522 0.342 0.177
Li 0.085 0.090 0.941
Cr 0.515 0.670 0.183
Cr 0.173 0.019 0.187
Cr 0.318 0.537 0.712
Cr 0.705 0.153 0.654
Cr 0.848 0.670 0.185
Cr 0.176 0.346 0.182
Cr 0.648 0.538 0.714
Cr 0.036 0.153 0.655
Cr 0.838 0.019 0.184
Cr 0.677 0.845 0.684
Cr 0.987 0.538 0.710
Cr 0.367 0.153 0.656
As 0.610 0.382 0.615
As 0.412 0.308 0.752
As 0.941 0.382 0.615
As 0.744 0.309 0.753
As 0.278 0.381 0.614
As 0.077 0.310 0.753
Br 0.037 0.662 0.820
Br 0.313 0.705 0.564
Br 0.654 0.018 0.550
Br 0.547 0.454 0.327
Br 0.793 0.560 0.071
Br 0.568 0.786 0.299
Br 0.042 0.986 0.803
Br 0.447 0.910 0.066
Br 0.133 0.243 0.050
Br 0.895 0.129 0.299
Br 0.367 0.662 0.824
Br 0.638 0.715 0.571
Br 0.986 0.028 0.545
Br 0.869 0.460 0.336
Br 0.126 0.544 0.074
Br 0.897 0.781 0.303
Br 0.366 0.995 0.810
Br 0.800 0.902 0.062
Br 0.483 0.227 0.034
Br 0.216 0.150 0.293
Br 0.701 0.673 0.818
Br 0.988 0.696 0.556
Br 0.318 0.029 0.546
Br 0.220 0.451 0.312
Br 0.471 0.554 0.068
Br 0.239 0.785 0.304
Br 0.715 0.975 0.798
Br 0.120 0.905 0.070
Br 0.811 0.236 0.041
Br 0.566 0.135 0.295
Li has 5 or 6 Br at 2.53–3.04 Å; Cr has 4 or 6 As/Br at 2.48–3.02 Å (uncounted ones from 3.00); As–As contacts of 2.66–2.68 Å.
By those neighbours, the Li polyhedra share corners and edges with one another and form a three-dimensional network; the Cr polyhedra share corners and edges with one another and form sheets. All the bonds between cations and anions together form a three-dimensional network.
Volume 23.85 Å³/atom. Energy +28.4 meV/atom above DFT's lowest, where the learned potential had +9.5 above its own lowest of these.
On the final k-mesh, 3×3×2, the largest force is 0.021 eV/Å.
The gap is 0.57 eV, and direct to within 0.005 eV.
The valence top lies at k = (-0.333, 0.333, 0.000) in the calculated cell's axes in the up spin, and is, by the weights at the k-mesh's own edge, 77% Cr d, 15% Br p and 5% As p. Its inverse masses along x, y and z are 0.27, 0.43 and 0.16 per electron mass.
The conduction bottom lies at k = (0.333, 0.333, 0.500) in the calculated cell's axes in the up spin, and is, by the weights at the k-mesh's own edge, 78% Cr d and 18% Br p. Its inverse masses along x, y and z are 0.02, 0.08 and 0.12 per electron mass.
The net moment's size is 48.00 μB for the 60 atoms, with Cr 3.34 to 3.45 in the atoms' spheres.
The relaxation and the bands in r²SCAN+rVV10 took 7771 s on 60 CPU cores (AMD EPYC).

F2-51, an ordering of polymorph F2, has 60 atoms in the cell that was calculated.
Relaxed:
P1; a 11.044, b 11.815, c 13.578, α 83.2, β 66.3, γ 62.4
Li 0.168 0.021 0.190
Li 0.025 0.836 0.673
Li 0.600 0.591 0.415
Li 0.838 0.350 0.192
Li 0.418 0.098 0.951
Li 0.856 0.651 0.188
Li 0.342 0.842 0.682
Li 0.938 0.593 0.420
Li 0.175 0.352 0.194
Li 0.751 0.095 0.949
Li 0.273 0.594 0.422
Li 0.497 0.350 0.191
Cr 0.519 0.669 0.182
Cr 0.320 0.538 0.712
Cr 0.706 0.154 0.653
Cr 0.503 0.020 0.184
Cr 0.650 0.539 0.713
Cr 0.037 0.155 0.653
Cr 0.183 0.666 0.183
Cr 0.841 0.015 0.187
Cr 0.683 0.843 0.682
Cr 0.989 0.538 0.712
Cr 0.368 0.155 0.655
Cr 0.086 0.108 0.930
As 0.612 0.383 0.614
As 0.414 0.309 0.752
As 0.943 0.384 0.615
As 0.745 0.310 0.751
As 0.279 0.382 0.615
As 0.077 0.310 0.753
Br 0.037 0.665 0.821
Br 0.316 0.702 0.562
Br 0.655 0.018 0.550
Br 0.551 0.452 0.325
Br 0.791 0.553 0.070
Br 0.561 0.784 0.303
Br 0.041 0.991 0.808
Br 0.460 0.906 0.063
Br 0.134 0.234 0.034
Br 0.885 0.136 0.296
Br 0.369 0.664 0.822
Br 0.641 0.716 0.569
Br 0.988 0.027 0.546
Br 0.881 0.459 0.329
Br 0.137 0.549 0.072
Br 0.906 0.783 0.303
Br 0.367 0.991 0.811
Br 0.786 0.906 0.068
Br 0.475 0.234 0.038
Br 0.230 0.138 0.294
Br 0.701 0.673 0.818
Br 0.984 0.701 0.559
Br 0.319 0.028 0.548
Br 0.220 0.455 0.330
Br 0.462 0.557 0.070
Br 0.237 0.783 0.297
Br 0.715 0.977 0.798
Br 0.115 0.907 0.062
Br 0.810 0.237 0.030
Br 0.562 0.130 0.296
Li has 5 or 6 Br at 2.51–2.99 Å (uncounted ones from 3.07); Cr has 4 to 6 As/Br at 2.48–2.99 Å (uncounted ones from 3.00); As–As contacts of 2.66–2.70 Å.
By those neighbours, the Li polyhedra share corners and edges with one another and form a three-dimensional network; the Cr polyhedra share corners and edges with one another and form sheets. All the bonds between cations and anions together form a three-dimensional network.
Volume 23.88 Å³/atom. Energy +32.6 meV/atom above DFT's lowest, where the learned potential had +14.4 above its own lowest of these.
On the final k-mesh, 3×3×2, the largest force is 0.033 eV/Å.
The gap is 0.27 eV, and the smallest direct one 0.30 eV.
The valence top lies at k = (0.000, 0.000, 0.500) in the calculated cell's axes in the up spin, and is, by the weights at the k-mesh's own edge, 76% Cr d and 19% Br p. Its inverse masses along x, y and z are 0.06, 0.60 and 0.33 per electron mass.
The conduction bottom lies at k = (-0.333, 0.333, 0.500) in the calculated cell's axes in the up spin, and is, by the weights at the k-mesh's own edge, 78% Cr d and 18% Br p. Its inverse masses along x, y and z are 0.04, 0.11 and 0.02 per electron mass.
The net moment's size is 48.00 μB for the 60 atoms, with Cr 3.34 to 3.44 in the atoms' spheres.
The relaxation and the bands in r²SCAN+rVV10 took 14577 s on 60 CPU cores (AMD EPYC), not counting earlier runs of it.

F2-7, an ordering of polymorph F2, has 60 atoms in the cell that was calculated.
Relaxed:
P1; a 11.063, b 11.725, c 13.574, α 83.0, β 66.3, γ 62.4
Li 0.374 0.974 0.825
Li 0.540 0.155 0.317
Li 0.628 0.399 0.564
Li 0.451 0.911 0.070
Li 0.706 0.333 0.810
Li 0.873 0.157 0.319
Li 0.970 0.399 0.564
Li 0.783 0.917 0.072
Li 0.206 0.154 0.316
Li 0.297 0.394 0.561
Li 0.039 0.655 0.817
Li 0.110 0.911 0.071
Cr 0.371 0.328 0.817
Cr 0.364 0.658 0.819
Cr 0.569 0.463 0.286
Cr 0.511 0.848 0.347
Cr 0.709 0.982 0.816
Cr 0.716 0.652 0.814
Cr 0.903 0.462 0.287
Cr 0.844 0.848 0.348
Cr 0.039 0.328 0.814
Cr 0.041 0.982 0.819
Cr 0.236 0.462 0.286
Cr 0.177 0.848 0.346
As 0.610 0.617 0.385
As 0.470 0.693 0.248
As 0.943 0.617 0.385
As 0.804 0.693 0.249
As 0.276 0.617 0.385
As 0.137 0.693 0.248
Br 0.518 0.340 0.175
Br 0.575 0.297 0.438
Br 0.230 0.971 0.455
Br 0.338 0.551 0.679
Br 0.413 0.457 0.926
Br 0.645 0.218 0.697
Br 0.831 0.020 0.201
Br 0.435 0.092 0.936
Br 0.401 0.765 0.954
Br 0.318 0.856 0.710
Br 0.850 0.339 0.178
Br 0.909 0.296 0.439
Br 0.562 0.970 0.458
Br 0.679 0.545 0.680
Br 0.762 0.454 0.924
Br 0.995 0.214 0.695
Br 0.170 0.014 0.195
Br 0.759 0.098 0.932
Br 0.742 0.759 0.954
Br 0.667 0.853 0.707
Br 0.184 0.338 0.177
Br 0.249 0.290 0.433
Br 0.896 0.972 0.456
Br 0.018 0.541 0.668
Br 0.094 0.438 0.928
Br 0.321 0.212 0.701
Br 0.505 0.014 0.196
Br 0.085 0.096 0.938
Br 0.061 0.769 0.965
Br 0.986 0.872 0.705
Li has 5 or 6 Br at 2.58–3.01 Å; Cr has 6 As/Br at 2.48–2.99 Å; As–As contacts of 2.65–2.69 Å.
By those neighbours, the Li polyhedra share corners and edges with one another and form a three-dimensional network; the Cr polyhedra share edges with one another and form chains and sheets. All the bonds between cations and anions together form a three-dimensional network.
Volume 23.73 Å³/atom. Energy +24.8 meV/atom above DFT's lowest, where the learned potential had +5.7 above its own lowest of these.
On the final k-mesh, 3×3×2, the largest force is 0.023 eV/Å.
The gap is 0.47 eV, and direct.
The valence top lies at k = (-0.333, 0.333, 0.000) in the calculated cell's axes in the up spin, and is, by the weights at the k-mesh's own edge, 77% Cr d, 14% Br p and 6% As p. Its inverse masses along x, y and z are 0.31, 0.46 and 0.10 per electron mass.
The conduction bottom lies at k = (-0.333, 0.333, 0.000) in the calculated cell's axes in the up spin, and is, by the weights at the k-mesh's own edge, 79% Cr d and 17% Br p. Its inverse masses along x, y and z are 0.11, 0.07 and 0.05 per electron mass.
The net moment's size is 48.00 μB for the 60 atoms, with Cr 3.34 to 3.44 and Br -0.04 to 0.05 in the atoms' spheres.
The relaxation and the bands in r²SCAN+rVV10 took 14060 s on 60 CPU cores (Intel(R) Xeon(R) Processor).

F3-1, one ordering of polymorph F3, has 20 atoms in the cell that was calculated.
Its relaxation, from the learned potential's structure, with the volume in Å³/atom, the pressure in GPa, the largest force in eV/Å and the energy in meV/atom above the last step's:
23.665 +0.49 0.236 +1.58
24.141 +0.16 0.251 +1.79
23.939 +0.06 0.084 +0.25
23.897 +0.06 0.027 0.00
23.887 +0.09 0.013 0.00
Relaxed:
P21/m; a 7.642, b 3.661, c 17.086, α 90.0, β 92.0, γ 90.0
Li 2e 0.588 0.250 0.736
Li 2e 0.906 0.750 0.243
Cr 2e 0.359 0.750 0.908
Cr 2e 0.182 0.250 0.418
As 2e 0.061 0.250 0.551
Br 2e 0.406 0.750 0.091
Br 2e 0.583 0.250 0.587
Br 2e 0.663 0.250 0.257
Br 2e 0.129 0.250 0.917
Br 2e 0.150 0.250 0.259
Li has 5 or 6 Br at 2.55–2.96 Å; Cr has 5 or 6 As/Br at 2.49–2.81 Å; As–As contacts of 2.67 Å.
By those neighbours, the Li polyhedra share corners and edges with one another and form sheets; the Cr polyhedra share edges with one another and form chains. All the bonds between cations and anions together form sheets.

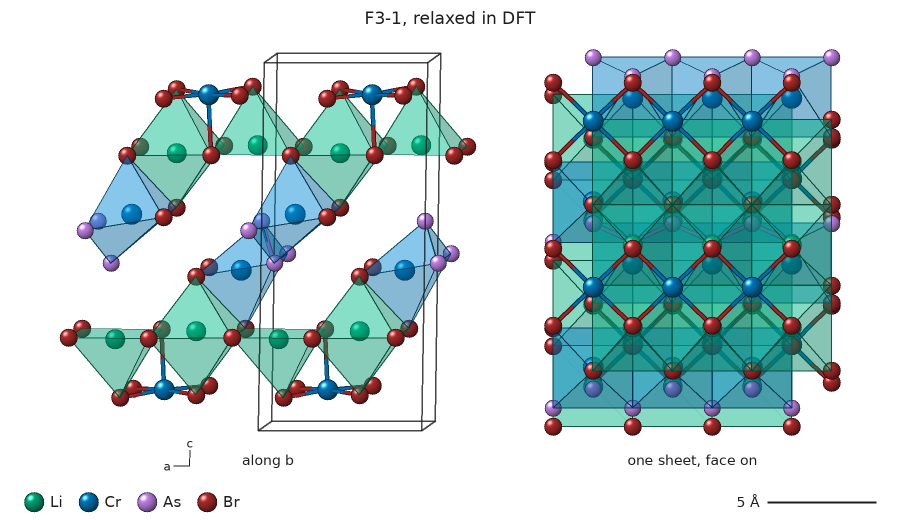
F3-1, relaxed in DFT, seen along b (left) and as one sheet, face on (right), with its conventional cell outlined. Polyhedra are drawn round Li and Cr where four to nine neighbours enclose it.

Volume 23.89 Å³/atom. Energy +22.0 meV/atom above DFT's lowest, where the learned potential had +0.2 above its own lowest of these.
On the final k-mesh, 6×3×2, the largest force is 0.017 eV/Å.
The gap is 0.20 eV, and the smallest direct one 0.28 eV.
The valence top lies at k = (0.167, 0.000, 0.000) in the calculated cell's axes in the up spin, and is, by the weights at the k-mesh's own edge, 78% Cr d, 12% Br p and 6% As p. Its inverse masses along x, y and z are 0.10, 0.44 and 0.02 per electron mass.
The conduction bottom lies at 0.5 of the way from C_2 to Y_2 in the up spin, and is, by the weights at the k-mesh's own edge, 79% Cr d and 17% Br p. Its inverse masses along x, y and z are 0.74, 1.28 and 0.40 per electron mass.
The net moment's size is 16.00 μB for the 20 atoms, with Cr 3.35 to 3.43 in the atoms' spheres.
The relaxation and the bands in r²SCAN+rVV10 took 4462 s on 16 CPU cores (AMD EPYC).
The bands nearest the valence top, in eV from it, for the up spin:
Γ: -1.21 -0.91 -0.88 -0.76 -0.69 -0.28 -0.18 -0.01 0.65 0.67 1.46 1.78 1.79 2.98 3.38 3.67
Z: -1.23 -1.23 -0.99 -0.99 -0.74 -0.74 -0.29 -0.29 0.82 0.82 1.87 1.87 2.08 2.08 3.53 3.53
D: -1.23 -1.23 -0.99 -0.99 -0.74 -0.74 -0.29 -0.29 0.82 0.82 1.88 1.88 2.12 2.12 3.52 3.52
B: -1.21 -0.94 -0.88 -0.76 -0.69 -0.28 -0.18 -0.02 0.65 0.67 1.46 1.79 1.83 3.05 3.38 3.58
A: -1.21 -0.89 -0.87 -0.81 -0.70 -0.25 -0.23 -0.12 0.58 0.67 1.48 1.83 1.93 3.31 3.87 4.14
E: -1.27 -1.27 -1.00 -1.00 -0.73 -0.73 -0.23 -0.23 0.59 0.59 1.54 1.54 2.18 2.18 4.07 4.07
C_2: -1.27 -1.27 -1.00 -1.00 -0.73 -0.73 -0.22 -0.22 0.59 0.59 1.54 1.54 2.18 2.18 4.08 4.08
Y_2: -1.21 -0.92 -0.87 -0.79 -0.63 -0.28 -0.25 -0.13 0.58 0.67 1.48 1.84 1.95 3.31 3.85 4.20
0.5 of the way from Γ to Z: -1.09 -1.08 -0.87 -0.74 -0.72 -0.61 -0.28 -0.06 0.39 0.46 1.06 1.88 2.22 3.12 4.15 4.34
0.5 of the way from Z to D: -1.23 -1.23 -0.99 -0.99 -0.74 -0.74 -0.29 -0.29 0.82 0.82 1.88 1.88 2.10 2.10 3.53 3.53
0.5 of the way from D to B: -1.07 -1.07 -0.88 -0.80 -0.64 -0.63 -0.30 -0.05 0.39 0.46 1.06 1.86 2.22 3.10 4.12 4.41
0.5 of the way from B to Γ: -1.21 -0.93 -0.88 -0.76 -0.69 -0.28 -0.18 -0.02 0.65 0.67 1.46 1.77 1.82 3.01 3.38 3.63
0.5 of the way from Γ to A: -1.21 -0.93 -0.88 -0.78 -0.66 -0.27 -0.22 -0.07 0.61 0.68 1.47 1.82 1.88 3.35 3.35 3.96
0.5 of the way from A to E: -1.09 -0.96 -0.86 -0.76 -0.76 -0.60 -0.18 -0.08 0.24 0.26 0.81 1.82 1.94 3.22 4.54 4.72
0.5 of the way from E to Z: -1.26 -1.26 -1.00 -1.00 -0.74 -0.74 -0.26 -0.26 0.70 0.70 1.72 1.72 2.12 2.12 3.76 3.76
0.5 of the way from Z to C_2: -1.25 -1.25 -1.00 -1.00 -0.74 -0.74 -0.26 -0.26 0.70 0.70 1.72 1.72 2.12 2.12 3.77 3.77
0.5 of the way from C_2 to Y_2: -1.09 -0.96 -0.87 -0.78 -0.68 -0.65 -0.18 -0.07 0.20 0.28 0.81 1.81 1.94 3.21 4.55 4.71
0.5 of the way from Y_2 to Γ: -1.21 -0.91 -0.88 -0.77 -0.66 -0.29 -0.22 -0.07 0.61 0.68 1.47 1.80 1.89 3.35 3.37 3.96
The bands nearest the valence top, in eV from it, for the down spin:
Γ: -2.62 -2.59 -2.58 -2.56 -2.27 -2.22 -2.01 -0.51 0.81 1.58 1.75 1.77 2.41 2.61 2.65 2.82
Z: -3.47 -3.47 -3.08 -3.08 -2.88 -2.88 -1.82 -1.82 1.20 1.20 2.18 2.18 2.67 2.67 2.86 2.86
D: -3.49 -3.49 -3.07 -3.07 -2.88 -2.88 -1.82 -1.82 1.20 1.20 2.18 2.18 2.67 2.67 2.85 2.85
B: -2.63 -2.59 -2.59 -2.58 -2.31 -2.17 -2.01 -0.51 0.80 1.58 1.75 1.77 2.41 2.61 2.65 2.67
A: -2.78 -2.60 -2.57 -2.54 -2.48 -2.13 -1.96 -1.02 0.67 1.74 1.77 1.84 2.49 2.55 2.60 2.83
E: -3.52 -3.52 -3.51 -3.51 -3.00 -3.00 -1.99 -1.99 1.19 1.19 2.25 2.25 2.64 2.64 2.70 2.70
C_2: -3.53 -3.53 -3.50 -3.50 -3.00 -3.00 -1.99 -1.99 1.19 1.19 2.25 2.25 2.65 2.65 2.68 2.68
Y_2: -2.77 -2.61 -2.56 -2.54 -2.48 -2.13 -1.96 -1.01 0.66 1.74 1.77 1.84 2.49 2.55 2.60 2.83
0.5 of the way from Γ to Z: -3.10 -3.08 -3.08 -3.05 -2.67 -2.41 -2.22 -0.87 0.62 2.29 2.37 2.42 2.48 2.48 2.62 2.63
0.5 of the way from Z to D: -3.48 -3.48 -3.08 -3.08 -2.88 -2.88 -1.82 -1.82 1.20 1.20 2.18 2.18 2.67 2.67 2.86 2.86
0.5 of the way from D to B: -3.29 -3.10 -3.04 -3.02 -2.67 -2.41 -2.22 -0.87 0.63 2.32 2.36 2.42 2.46 2.48 2.60 2.63
0.5 of the way from B to Γ: -2.62 -2.59 -2.58 -2.57 -2.30 -2.19 -2.01 -0.51 0.80 1.58 1.75 1.77 2.41 2.61 2.65 2.75
0.5 of the way from Γ to A: -2.71 -2.59 -2.56 -2.56 -2.42 -2.15 -1.98 -0.76 0.73 1.66 1.76 1.81 2.44 2.58 2.62 2.83
0.5 of the way from A to E: -3.37 -3.23 -3.17 -2.96 -2.61 -2.45 -2.37 -1.20 0.67 2.12 2.30 2.32 2.47 2.52 2.61 2.63
0.5 of the way from E to Z: -3.49 -3.49 -3.24 -3.24 -3.02 -3.02 -1.90 -1.90 1.19 1.19 2.21 2.21 2.66 2.66 2.77 2.77
0.5 of the way from Z to C_2: -3.50 -3.50 -3.24 -3.24 -3.02 -3.02 -1.90 -1.90 1.19 1.19 2.21 2.21 2.64 2.64 2.78 2.78
0.5 of the way from C_2 to Y_2: -3.42 -3.28 -3.17 -2.96 -2.61 -2.45 -2.37 -1.20 0.68 2.13 2.28 2.33 2.46 2.52 2.60 2.63
0.5 of the way from Y_2 to Γ: -2.71 -2.60 -2.57 -2.56 -2.41 -2.15 -1.98 -0.76 0.73 1.66 1.76 1.81 2.44 2.58 2.62 2.83
The density of states per eV and atom, smeared by 0.1 eV, against the energy in eV from the valence top. An orbital's share counts only what lies in the atoms' spheres. Energies with no states are left out. Columns: total, Cr d, As p, Br p, up, down.
-6.6: 0.04 0.00 0.00 0.02 0.04 0.00
-6.4: 0.07 0.00 0.00 0.03 0.07 0.00
-6.2: 0.21 0.01 0.00 0.09 0.14 0.06
-6.0: 0.29 0.01 0.00 0.12 0.21 0.08
-5.8: 0.37 0.01 0.00 0.17 0.15 0.22
-5.6: 0.77 0.02 0.01 0.34 0.45 0.32
-5.4: 0.99 0.02 0.02 0.43 0.52 0.46
-5.2: 0.81 0.02 0.01 0.36 0.40 0.41
-5.0: 0.78 0.02 0.02 0.35 0.35 0.42
-4.8: 0.84 0.04 0.02 0.38 0.47 0.37
-4.6: 0.96 0.05 0.02 0.44 0.56 0.40
-4.4: 1.09 0.07 0.02 0.52 0.59 0.50
-4.2: 1.06 0.06 0.03 0.52 0.53 0.53
-4.0: 1.21 0.07 0.03 0.61 0.59 0.62
-3.8: 1.32 0.08 0.04 0.67 0.73 0.59
-3.6: 1.34 0.06 0.04 0.71 0.66 0.68
-3.4: 1.23 0.05 0.04 0.66 0.51 0.73
-3.2: 0.82 0.03 0.04 0.43 0.36 0.46
-3.0: 0.73 0.03 0.04 0.39 0.30 0.43
-2.8: 0.70 0.08 0.08 0.29 0.45 0.25
-2.6: 0.50 0.08 0.06 0.19 0.27 0.24
-2.4: 0.37 0.13 0.05 0.09 0.20 0.17
-2.2: 0.48 0.22 0.08 0.05 0.31 0.17
-2.0: 0.34 0.16 0.06 0.02 0.24 0.10
-1.8: 0.55 0.37 0.03 0.04 0.50 0.04
-1.6: 0.62 0.43 0.02 0.05 0.61 0.00
-1.4: 0.33 0.20 0.03 0.02 0.29 0.04
-1.2: 0.31 0.20 0.02 0.02 0.28 0.04
-1.0: 0.46 0.29 0.04 0.03 0.40 0.06
-0.8: 0.54 0.35 0.03 0.06 0.51 0.03
-0.6: 0.25 0.15 0.02 0.04 0.23 0.03
-0.4: 0.16 0.09 0.02 0.01 0.15 0.01
-0.2: 0.30 0.18 0.03 0.03 0.30 0.00
0.0: 0.14 0.09 0.01 0.01 0.14 0.00
0.2: 0.07 0.04 0.00 0.01 0.07 0.00
0.4: 0.22 0.14 0.00 0.03 0.21 0.01
0.6: 0.25 0.12 0.03 0.03 0.17 0.08
0.8: 0.15 0.08 0.02 0.02 0.11 0.04
1.0: 0.14 0.05 0.03 0.01 0.06 0.08
1.2: 0.11 0.04 0.03 0.00 0.04 0.08
1.4: 0.06 0.03 0.01 0.01 0.05 0.01
1.6: 0.14 0.06 0.02 0.01 0.09 0.05
1.8: 0.31 0.12 0.06 0.01 0.18 0.13
2.0: 0.28 0.11 0.05 0.01 0.16 0.13
2.2: 0.37 0.19 0.04 0.01 0.10 0.28
2.4: 0.41 0.24 0.02 0.02 0.06 0.35
2.6: 0.47 0.31 0.00 0.02 0.01 0.46
2.8: 0.81 0.52 0.02 0.03 0.05 0.76
3.0: 0.78 0.46 0.05 0.02 0.12 0.66
3.2: 0.48 0.30 0.02 0.02 0.02 0.46
3.4: 0.50 0.31 0.02 0.02 0.04 0.46
3.6: 0.34 0.19 0.01 0.01 0.06 0.27
3.8: 0.43 0.26 0.01 0.01 0.05 0.38
4.0: 0.41 0.18 0.02 0.02 0.11 0.30
4.2: 0.47 0.15 0.02 0.03 0.20 0.27
4.4: 0.45 0.14 0.02 0.02 0.17 0.28
4.6: 0.37 0.03 0.01 0.02 0.25 0.12
4.8: 0.39 0.03 0.01 0.02 0.22 0.17
5.0: 0.47 0.02 0.01 0.03 0.27 0.19
5.2: 0.62 0.03 0.01 0.04 0.29 0.33
5.4: 0.64 0.02 0.01 0.04 0.32 0.32
5.6: 0.53 0.02 0.01 0.03 0.26 0.27

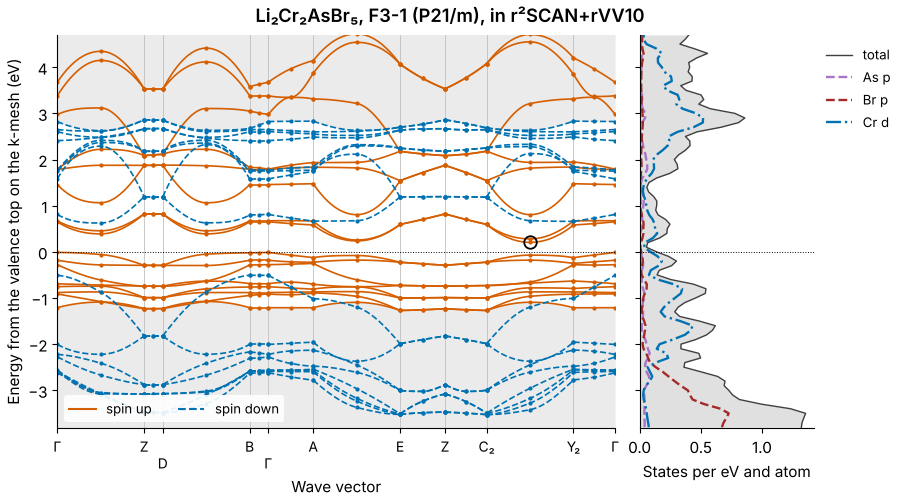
Bands and density of states of F3-1, in its cell of 20 atoms. The gap is 0.20 eV and indirect. The valence top lies at k = (0.17, 0.00, 0.00) in the calculated cell's axes with most weight on Cr d, and the conduction bottom between C₂ and Y₂ with most on Cr d. Dots are calculated levels and lines join them in order of energy; only 16 bands round the valence top were kept for each spin, and any others lie in the grey areas. A ring marks the conduction bottom.
